# The search for the structures of Na2Li2TiSiF12

The nominal charges in Na2Li2TiSiF12 are Na +1, Li +1, Ti +4, Si +4 and F -1. A search relaxed 30487 starts, in cells of up to 54 atoms, and found 2194 distinct states, numbered from the lowest. These energies come from a learned interatomic potential, not from DFT, and are for static structures at zero pressure. They are in meV per atom above the lowest state. A structure is given by its space group, its conventional cell in Å and degrees, and one atom of each site, with its Wyckoff position and fractional coordinates. Wave vectors and meshes refer to the primitive cell that was calculated, which isn't always the one printed. An atom's neighbours are those within 1.2 times the distance of its nearest, with each distance scaled by the two atoms' covalent radii, and any within the sum of those radii.

## The course of the search

Of the states, 81 lie within 5 meV/atom of the lowest, 335 within 10, 877 within 25, 1643 within 50 and 2094 within 100. After the first search, 3 more lineages each began from starts of their own, and then all were merged. Before the merger the first search ended at 0.0 meV/atom, and the others at 0.0, 0.0 and 0.0. No start reached the lowest state directly: it came from changing or reordering another. Within 50 meV/atom of it, starts reached 1629 states, 1084 of them only once and 182 twice. By the Chao1 estimate about 3208 more in that range were missed.

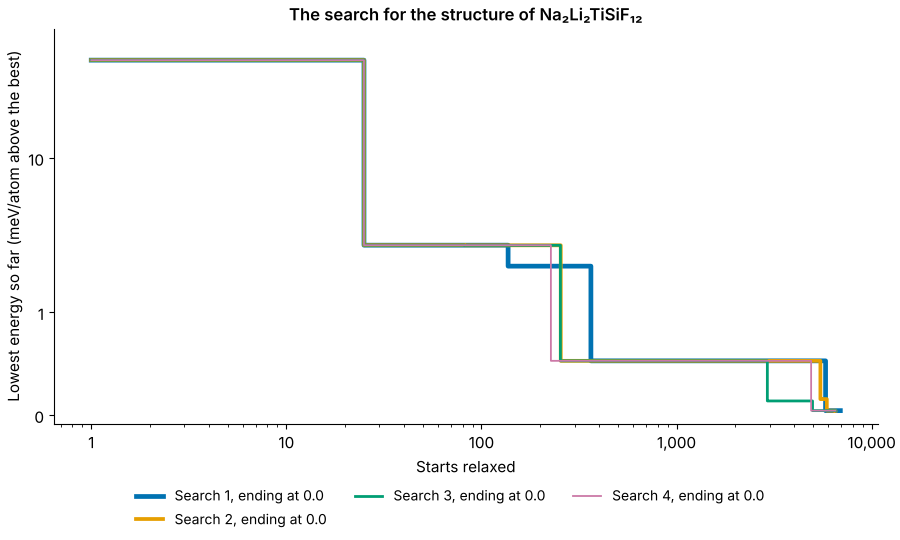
The lowest energy against the number of starts in 4 independent searches, which ended at 0.0, 0.0, 0.0 and 0.0 meV/atom above the lowest state. They were then merged, and 3,960 more starts, not shown, found nothing lower. The energy axis is linear up to 1 meV/atom and logarithmic above.

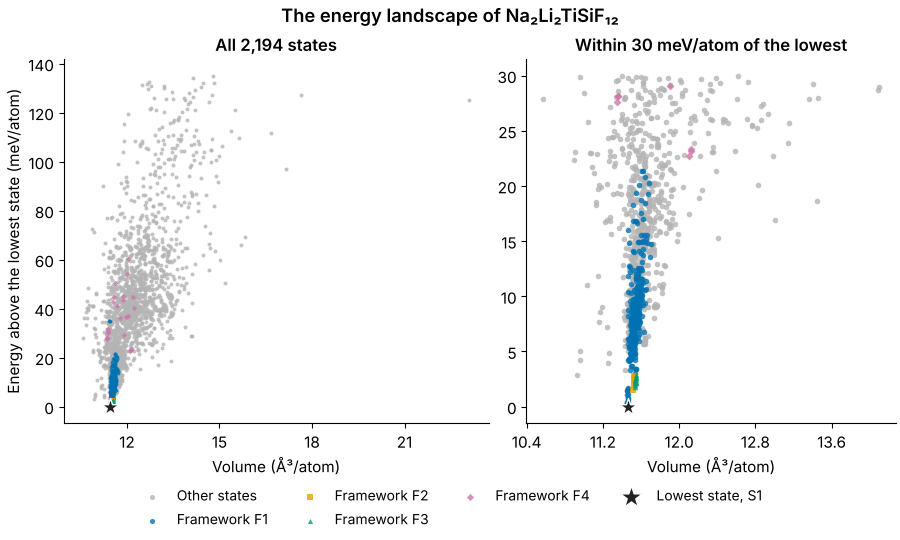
The energy and volume of the 2,194 states that the search relaxed fully, of which 996 lie within 30 meV/atom of the lowest. The lowest, S1, has space group P21212 and 11.46 Å³/atom. Only the lower starts were followed to the end, so high states are under-counted. A framework's colour marks any state that loosely matches its geometry, in a cell of any size.

## The low-lying structures

S1, with 36 atoms in the cell that was calculated:
P21212; a 4.802, b 4.966, c 17.297, α 90.0, β 90.0, γ 90.0
Na 2a 0.500 0.500 0.315
Na 2a 0.500 0.500 0.799
Li 2b 0.500 0.000 0.022
Li 2b 0.000 0.500 0.478
Ti 2a 0.500 0.500 0.123
Si 2a 0.500 0.500 0.614
F 4c 0.781 0.861 0.799
F 4c 0.212 0.691 0.885
F 4c 0.776 0.839 0.954
F 4c 0.694 0.781 0.611
F 4c 0.796 0.868 0.317
F 4c 0.796 0.859 0.455
Na has 6 F at 2.23–2.35 Å; Li has 6 F at 1.95–2.13 Å; Ti has 6 F at 1.85–1.88 Å; Si has 6 F at 1.67–1.70 Å.
Volume 11.46 Å³/atom. Energy 0.0 meV/atom.
By those neighbours, the Na polyhedra share corners with one another and form sheets; the Li polyhedra share corners with one another and form sheets; no two Ti share an anion; no two Si share an anion. All the bonds between cations and anions together form a three-dimensional network.

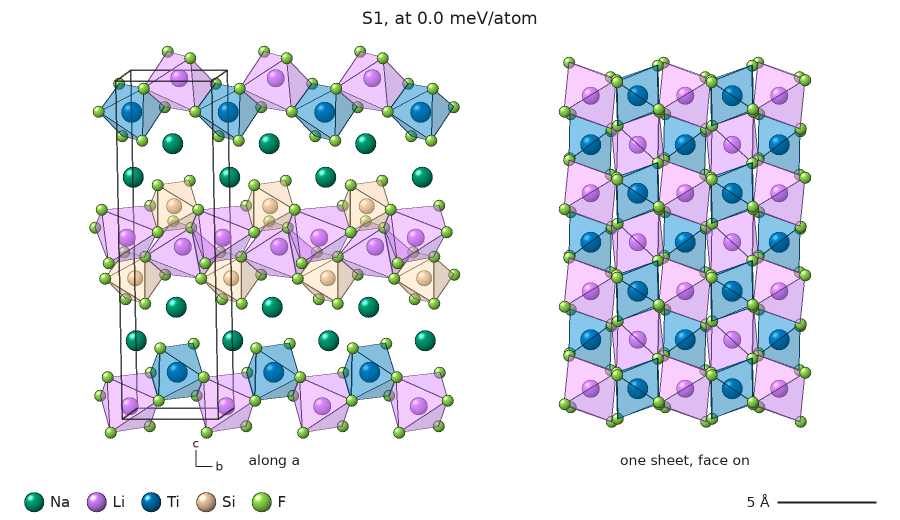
S1, at 0.0 meV/atom, seen along a (left) and as one sheet, face on (right), with its conventional cell outlined. Polyhedra are drawn round Li, Ti and Si, and the bonds of Na are left out.

S2, with 36 atoms in the cell that was calculated:
P21; a 8.635, b 4.967, c 9.611, α 90.0, β 90.0, γ 90.0
Na 2a 0.108 0.999 0.617
Na 2a 0.124 0.001 0.133
Li 2a 0.451 0.010 0.380
Li 2a 0.539 0.489 0.130
Ti 2a 0.259 0.490 0.872
Si 2a 0.266 0.508 0.378
F 2a 0.593 0.870 0.522
F 2a 0.402 0.650 0.273
F 2a 0.586 0.151 0.238
F 2a 0.273 0.791 0.473
F 2a 0.895 0.133 0.240
F 2a 0.125 0.637 0.278
F 2a 0.129 0.376 0.481
F 2a 0.272 0.226 0.282
F 2a 0.724 0.682 0.235
F 2a 0.591 0.826 0.014
F 2a 0.275 0.798 0.979
F 2a 0.102 0.349 0.980
Na has 6 F at 2.21–2.36 Å; Li has 6 F at 1.93–2.15 Å; Ti has 6 F at 1.84–1.89 Å; Si has 6 F at 1.68–1.70 Å.
Volume 11.45 Å³/atom. Energy 0.0 meV/atom.
By those neighbours, the Na polyhedra share corners with one another and form sheets; the Li polyhedra share corners with one another and form sheets; no two Ti share an anion; no two Si share an anion. All the bonds between cations and anions together form a three-dimensional network.

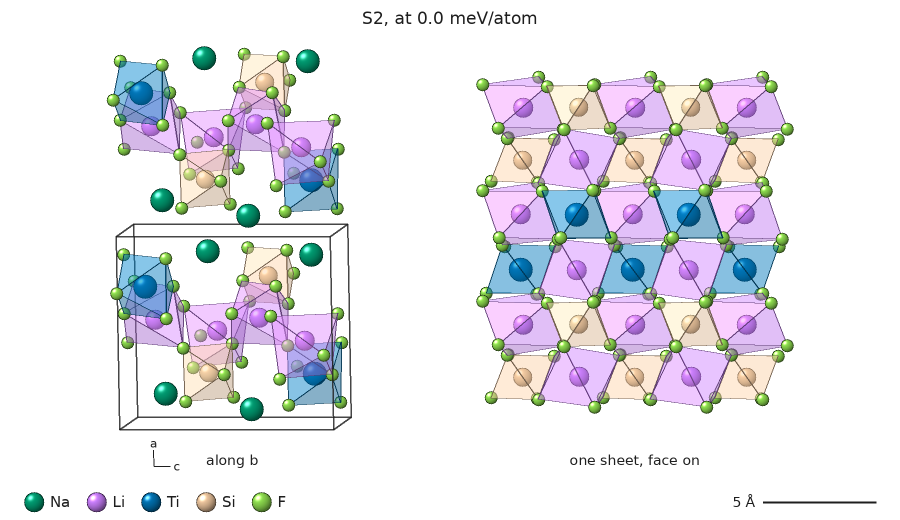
S2, at 0.0 meV/atom, seen along b (left) and as one sheet, face on (right), with its conventional cell outlined. Polyhedra are drawn round Li, Ti and Si, and the bonds of Na are left out.

S3, with 36 atoms in the cell that was calculated:
P21; a 8.634, b 4.807, c 9.934, α 90.0, β 90.0, γ 90.0
Na 2a 0.123 0.974 0.865
Na 2a 0.109 0.969 0.384
Li 2a 0.452 0.467 0.871
Li 2a 0.460 0.478 0.379
Ti 2a 0.741 0.963 0.873
Si 2a 0.734 0.980 0.378
F 2a 0.875 0.183 0.316
F 2a 0.726 0.177 0.027
F 2a 0.591 0.736 0.957
F 2a 0.597 0.187 0.307
F 2a 0.277 0.249 0.280
F 2a 0.729 0.789 0.237
F 2a 0.414 0.685 0.207
F 2a 0.898 0.746 0.944
F 2a 0.106 0.683 0.201
F 2a 0.872 0.775 0.444
F 2a 0.594 0.776 0.446
F 2a 0.274 0.671 0.481
Na has 6 F at 2.21–2.37 Å; Li has 6 F at 1.94–2.16 Å; Ti has 6 F at 1.84–1.89 Å; Si has 6 F at 1.68–1.70 Å.
Volume 11.45 Å³/atom. Energy +0.1 meV/atom.
By those neighbours, the Na polyhedra share corners with one another and form sheets; the Li polyhedra share corners with one another and form sheets; no two Ti share an anion; no two Si share an anion. All the bonds between cations and anions together form a three-dimensional network.

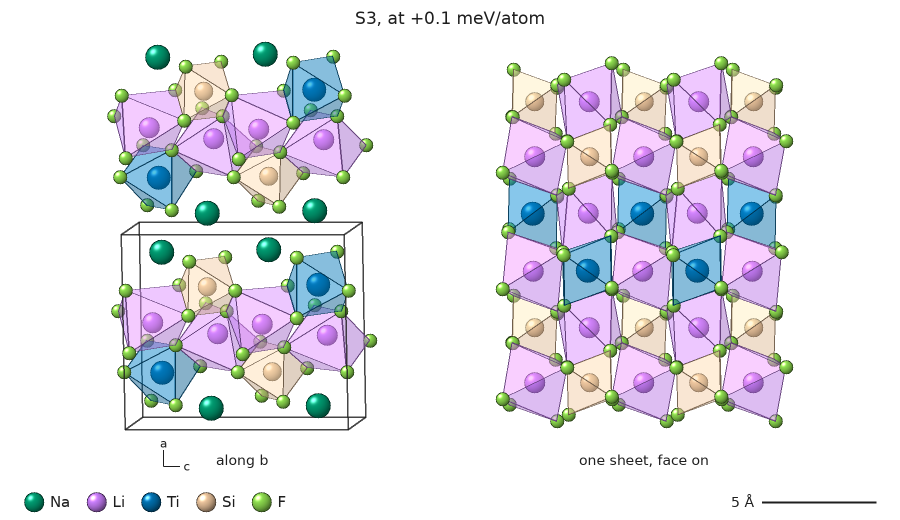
S3, at +0.1 meV/atom, seen along b (left) and as one sheet, face on (right), with its conventional cell outlined. Polyhedra are drawn round Li, Ti and Si, and the bonds of Na are left out.

S4, with 54 atoms in the cell that was calculated:
P1; a 4.966, b 8.642, c 14.412, α 90.0, β 90.4, γ 90.0
Na 0.004 0.897 0.001
Na 0.497 0.128 0.168
Na 0.996 0.892 0.338
Na 0.499 0.108 0.493
Na 0.001 0.876 0.660
Na 0.505 0.124 0.838
Li 0.996 0.537 0.167
Li 0.483 0.450 0.336
Li 0.988 0.549 0.495
Li 0.512 0.461 0.662
Li 0.017 0.539 0.836
Li 0.506 0.450 0.001
Ti 0.497 0.741 0.168
Ti 0.515 0.741 0.833
Ti 0.011 0.258 0.664
Si 0.005 0.266 0.001
Si 0.490 0.734 0.497
Si 0.986 0.266 0.334
F 0.147 0.403 0.070
F 0.657 0.587 0.094
F 0.336 0.586 0.242
F 0.842 0.401 0.264
F 0.189 0.725 0.097
F 0.723 0.272 0.065
F 0.855 0.124 0.268
F 0.356 0.897 0.241
F 0.639 0.896 0.095
F 0.136 0.127 0.069
F 0.807 0.724 0.240
F 0.267 0.271 0.270
F 0.126 0.407 0.401
F 0.627 0.593 0.430
F 0.349 0.598 0.567
F 0.849 0.414 0.590
F 0.206 0.726 0.433
F 0.706 0.274 0.398
F 0.867 0.105 0.589
F 0.362 0.875 0.564
F 0.620 0.871 0.428
F 0.120 0.129 0.403
F 0.773 0.728 0.561
F 0.318 0.276 0.593
F 0.177 0.409 0.740
F 0.678 0.591 0.757
F 0.358 0.585 0.907
F 0.863 0.404 0.933
F 0.205 0.725 0.762
F 0.705 0.274 0.735
F 0.873 0.128 0.933
F 0.375 0.894 0.908
F 0.654 0.898 0.762
F 0.154 0.102 0.736
F 0.825 0.724 0.904
F 0.286 0.273 0.938
Na has 6 F at 2.21–2.37 Å; Li has 6 F at 1.93–2.15 Å; Ti has 6 F at 1.84–1.89 Å; Si has 6 F at 1.68–1.70 Å.
Volume 11.45 Å³/atom. Energy +0.2 meV/atom.
By those neighbours, the Na polyhedra share corners with one another and form sheets; the Li polyhedra share corners with one another and form sheets; no two Ti share an anion; no two Si share an anion. All the bonds between cations and anions together form a three-dimensional network.

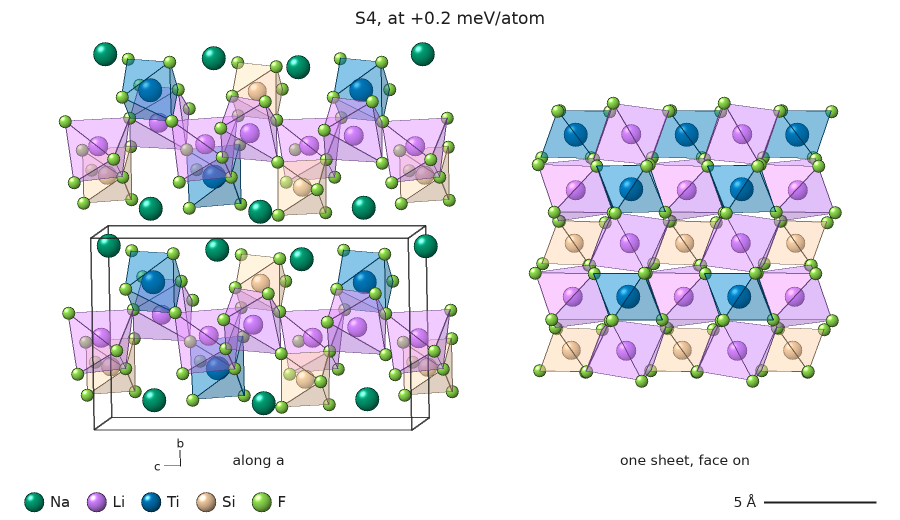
S4, at +0.2 meV/atom, seen along a (left) and as one sheet, face on (right), with its conventional cell outlined. Polyhedra are drawn round Li, Ti and Si, and the bonds of Na are left out.

S5, with 54 atoms in the cell that was calculated:
P2; a 4.965, b 8.633, c 14.431, α 90.0, β 90.4, γ 90.0
Na 1c 0.500 0.880 0.000
Na 1b 0.000 0.113 0.500
Na 2e 0.503 0.892 0.341
Na 2e 0.003 0.124 0.825
Li 2e 0.508 0.538 0.172
Li 2e 0.007 0.450 0.661
Li 1d 0.500 0.548 0.500
Li 1a 0.000 0.459 0.000
Ti 2e 0.008 0.741 0.171
Ti 1c 0.500 0.258 0.000
Si 2e 0.493 0.266 0.338
Si 1b 0.000 0.734 0.500
F 2e 0.634 0.406 0.405
F 2e 0.169 0.590 0.095
F 2e 0.849 0.585 0.244
F 2e 0.699 0.725 0.100
F 2e 0.212 0.274 0.402
F 2e 0.373 0.128 0.593
F 2e 0.867 0.894 0.246
F 2e 0.146 0.897 0.099
F 2e 0.319 0.723 0.242
F 2e 0.650 0.402 0.732
F 2e 0.140 0.594 0.432
F 2e 0.335 0.410 0.924
F 2e 0.717 0.727 0.436
F 2e 0.226 0.272 0.726
F 2e 0.358 0.104 0.926
F 2e 0.869 0.873 0.567
F 2e 0.638 0.125 0.729
F 2e 0.807 0.275 0.929
Na has 6 F at 2.20–2.38 Å; Li has 6 F at 1.93–2.14 Å; Ti has 6 F at 1.84–1.89 Å; Si has 6 F at 1.68–1.70 Å.
Volume 11.46 Å³/atom. Energy +0.3 meV/atom.
By those neighbours, the Na polyhedra share corners with one another and form sheets; the Li polyhedra share corners with one another and form sheets; no two Ti share an anion; no two Si share an anion. All the bonds between cations and anions together form a three-dimensional network.

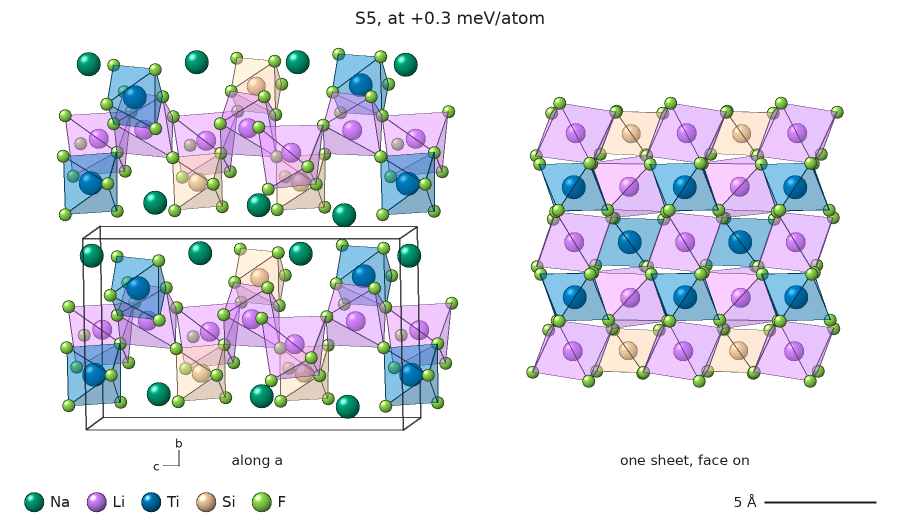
S5, at +0.3 meV/atom, seen along a (left) and as one sheet, face on (right), with its conventional cell outlined. Polyhedra are drawn round Li, Ti and Si, and the bonds of Na are left out.

S6, with 54 atoms in the cell that was calculated:
P1; a 4.967, b 9.883, c 12.933, α 102.9, β 90.3, γ 90.2
Na 0.995 0.411 0.034
Na 0.495 0.425 0.296
Na 0.002 0.080 0.718
Na 0.503 0.090 0.945
Na 0.000 0.737 0.382
Na 0.499 0.751 0.625
Li 0.998 0.805 0.093
Li 0.501 0.699 0.898
Li 0.994 0.472 0.764
Li 0.492 0.369 0.568
Li 0.006 0.143 0.431
Li 0.506 0.031 0.234
Ti 0.499 0.674 0.162
Ti 0.504 0.008 0.498
Ti 0.004 0.163 0.166
Si 0.000 0.824 0.837
Si 0.495 0.347 0.825
Si 0.994 0.491 0.507
F 0.143 0.799 0.951
F 0.637 0.497 0.140
F 0.861 0.191 0.040
F 0.354 0.508 0.847
F 0.856 0.663 0.814
F 0.778 0.418 0.886
F 0.368 0.321 0.938
F 0.280 0.754 0.775
F 0.657 0.701 0.036
F 0.720 0.885 0.903
F 0.188 0.616 0.085
F 0.142 0.340 0.187
F 0.135 0.466 0.621
F 0.628 0.187 0.803
F 0.868 0.849 0.723
F 0.344 0.184 0.521
F 0.851 0.330 0.484
F 0.814 0.089 0.564
F 0.363 0.978 0.623
F 0.275 0.422 0.445
F 0.633 0.373 0.710
F 0.713 0.550 0.573
F 0.213 0.286 0.758
F 0.134 0.984 0.858
F 0.168 0.139 0.292
F 0.640 0.830 0.477
F 0.863 0.516 0.393
F 0.340 0.851 0.186
F 0.842 0.986 0.143
F 0.809 0.754 0.228
F 0.359 0.644 0.288
F 0.312 0.083 0.100
F 0.666 0.035 0.373
F 0.696 0.222 0.243
F 0.195 0.946 0.422
F 0.128 0.651 0.529
Na has 6 F at 2.20–2.41 Å; Li has 6 F at 1.93–2.15 Å; Ti has 6 F at 1.84–1.89 Å; Si has 6 F at 1.68–1.70 Å.
Volume 11.46 Å³/atom. Energy +0.4 meV/atom.
By those neighbours, the Na polyhedra share corners with one another and form sheets; the Li polyhedra share corners with one another and form sheets; no two Ti share an anion; no two Si share an anion. All the bonds between cations and anions together form a three-dimensional network.

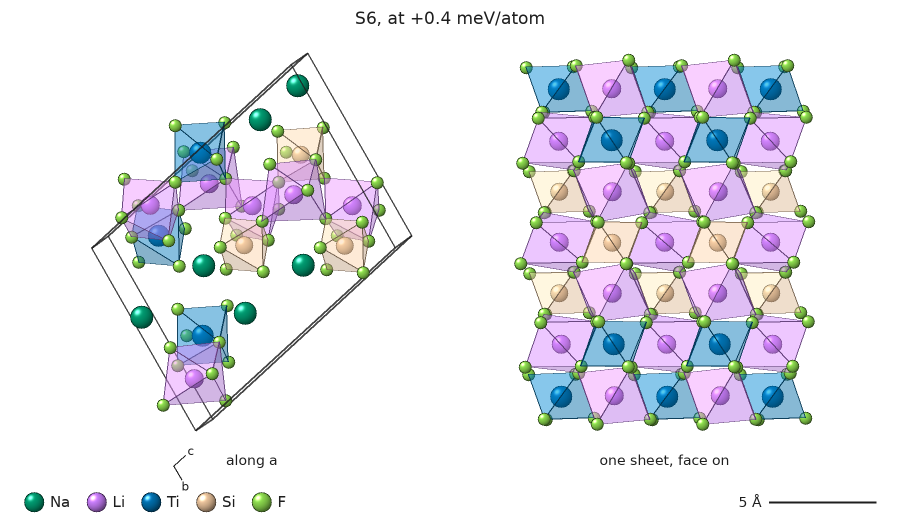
S6, at +0.4 meV/atom, seen along a (left) and as one sheet, face on (right), with its conventional cell outlined. Polyhedra are drawn round Li, Ti and Si, and the bonds of Na are left out.

S7, with 54 atoms in the cell that was calculated:
P1; a 4.966, b 9.902, c 12.908, α 102.9, β 90.3, γ 90.2
Na 0.999 0.420 0.047
Na 0.504 0.433 0.291
Na 0.005 0.068 0.716
Na 0.502 0.082 0.951
Na 0.002 0.736 0.374
Na 0.499 0.748 0.626
Li 0.995 0.800 0.098
Li 0.490 0.701 0.904
Li 0.997 0.475 0.759
Li 0.507 0.367 0.562
Li 0.011 0.144 0.434
Li 0.506 0.025 0.234
Ti 0.496 0.342 0.828
Ti 0.510 0.004 0.497
Ti 0.005 0.162 0.170
Si 0.498 0.678 0.161
Si 0.992 0.821 0.839
Si 0.008 0.492 0.503
F 0.133 0.795 0.954
F 0.628 0.518 0.139
F 0.862 0.191 0.045
F 0.336 0.518 0.852
F 0.848 0.661 0.815
F 0.806 0.423 0.893
F 0.356 0.310 0.952
F 0.273 0.754 0.777
F 0.637 0.703 0.047
F 0.712 0.879 0.906
F 0.215 0.619 0.094
F 0.146 0.338 0.192
F 0.151 0.470 0.618
F 0.636 0.165 0.805
F 0.860 0.848 0.726
F 0.353 0.182 0.519
F 0.865 0.332 0.482
F 0.820 0.088 0.563
F 0.370 0.976 0.623
F 0.288 0.422 0.441
F 0.655 0.372 0.703
F 0.727 0.552 0.569
F 0.187 0.281 0.751
F 0.125 0.981 0.863
F 0.168 0.135 0.296
F 0.650 0.828 0.477
F 0.876 0.515 0.388
F 0.357 0.838 0.183
F 0.843 0.985 0.146
F 0.781 0.746 0.223
F 0.369 0.653 0.275
F 0.312 0.079 0.105
F 0.671 0.031 0.372
F 0.697 0.223 0.246
F 0.200 0.943 0.422
F 0.141 0.652 0.523
Na has 6 F at 2.21–2.38 Å; Li has 6 F at 1.94–2.17 Å; Ti has 6 F at 1.84–1.89 Å; Si has 6 F at 1.68–1.70 Å.
Volume 11.46 Å³/atom. Energy +0.4 meV/atom.
By those neighbours, the Na polyhedra share corners with one another and form sheets; the Li polyhedra share corners with one another and form sheets; no two Ti share an anion; no two Si share an anion. All the bonds between cations and anions together form a three-dimensional network.

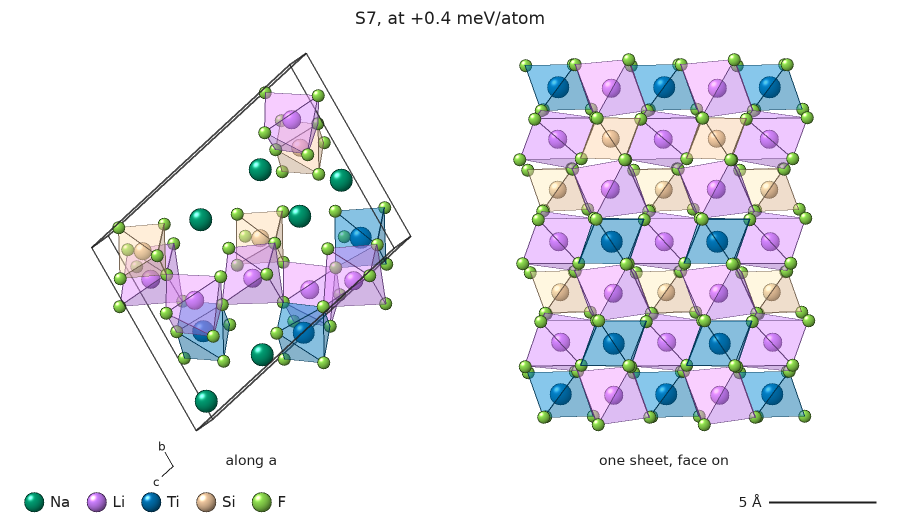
S7, at +0.4 meV/atom, seen along a (left) and as one sheet, face on (right), with its conventional cell outlined. Polyhedra are drawn round Li, Ti and Si, and the bonds of Na are left out.

S8, with 18 atoms in the cell that was calculated:
P2; a 4.802, b 8.661, c 4.961, α 90.0, β 91.3, γ 90.0
Na 1c 0.500 0.376 0.000
Na 1b 0.000 0.146 0.500
Li 1a 0.000 0.697 0.000
Li 1d 0.500 0.785 0.500
Ti 1c 0.500 0.988 0.000
Si 1b 0.000 0.514 0.500
F 2e 0.721 0.834 0.844
F 2e 0.796 0.376 0.364
F 2e 0.281 0.144 0.137
F 2e 0.206 0.651 0.646
F 2e 0.193 0.521 0.222
F 2e 0.285 0.973 0.687
Na has 6 F at 2.22–2.38 Å; Li has 6 F at 1.94–2.15 Å; Ti has 6 F at 1.85–1.88 Å; Si has 6 F at 1.68–1.70 Å.
Volume 11.46 Å³/atom. Energy +0.5 meV/atom.
By those neighbours, the Na polyhedra share corners with one another and form sheets; the Li polyhedra share corners with one another and form sheets; no two Ti share an anion; no two Si share an anion. All the bonds between cations and anions together form a three-dimensional network.

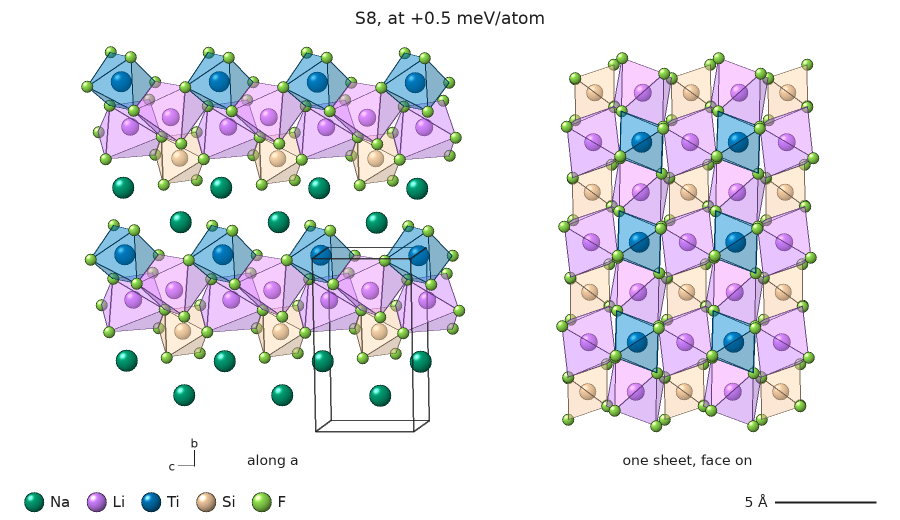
S8, at +0.5 meV/atom, seen along a (left) and as one sheet, face on (right), with its conventional cell outlined. Polyhedra are drawn round Li, Ti and Si, and the bonds of Na are left out.

S9, with 54 atoms in the cell that was calculated:
P1; a 4.965, b 9.888, c 12.939, α 102.9, β 90.3, γ 90.2
Na 0.003 0.579 0.953
Na 0.509 0.566 0.710
Na 0.006 0.924 0.298
Na 0.502 0.909 0.047
Na 0.009 0.254 0.623
Na 0.508 0.245 0.389
Li 0.007 0.200 0.900
Li 0.501 0.302 0.093
Li 0.000 0.529 0.245
Li 0.513 0.636 0.439
Li 0.013 0.861 0.565
Li 0.505 0.975 0.763
Ti 0.001 0.174 0.167
Ti 0.500 0.658 0.174
Ti 0.005 0.838 0.829
Si 0.507 0.322 0.837
Si 0.013 0.508 0.499
Si 0.512 0.989 0.508
F 0.160 0.201 0.041
F 0.638 0.483 0.858
F 0.864 0.808 0.953
F 0.337 0.482 0.148
F 0.840 0.349 0.191
F 0.807 0.579 0.107
F 0.356 0.689 0.049
F 0.311 0.252 0.233
F 0.651 0.299 0.951
F 0.690 0.116 0.089
F 0.227 0.381 0.904
F 0.146 0.662 0.807
F 0.153 0.531 0.385
F 0.640 0.835 0.197
F 0.861 0.143 0.291
F 0.369 0.828 0.487
F 0.872 0.669 0.520
F 0.792 0.917 0.447
F 0.381 0.013 0.394
F 0.295 0.579 0.561
F 0.661 0.630 0.300
F 0.730 0.447 0.433
F 0.191 0.716 0.251
F 0.137 0.996 0.144
F 0.163 0.867 0.704
F 0.647 0.149 0.528
F 0.883 0.485 0.613
F 0.364 0.162 0.815
F 0.847 0.016 0.852
F 0.787 0.254 0.775
F 0.374 0.346 0.723
F 0.314 0.921 0.894
F 0.654 0.966 0.622
F 0.694 0.778 0.753
F 0.232 0.050 0.573
F 0.144 0.348 0.479
Na has 6 F at 2.20–2.40 Å; Li has 6 F at 1.92–2.20 Å; Ti has 6 F at 1.84–1.89 Å; Si has 6 F at 1.68–1.71 Å.
Volume 11.46 Å³/atom. Energy +0.7 meV/atom.
By those neighbours, the Na polyhedra share corners with one another and form sheets; the Li polyhedra share corners with one another and form sheets; no two Ti share an anion; no two Si share an anion. All the bonds between cations and anions together form a three-dimensional network.

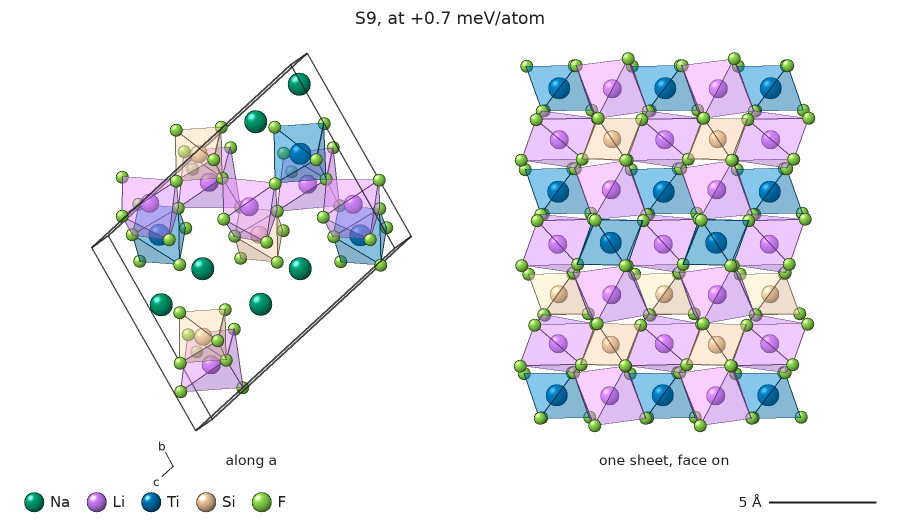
S9, at +0.7 meV/atom, seen along a (left) and as one sheet, face on (right), with its conventional cell outlined. Polyhedra are drawn round Li, Ti and Si, and the bonds of Na are left out.

S10, with 36 atoms in the cell that was calculated:
P21212; a 4.803, b 4.964, c 17.305, α 90.0, β 90.0, γ 90.0
Na 2a 0.000 0.000 0.058
Na 2a 0.000 0.000 0.557
Li 2b 0.000 0.500 0.281
Li 2b 0.500 0.000 0.236
Ti 2a 0.000 0.000 0.865
Si 2a 0.000 0.000 0.372
F 4c 0.279 0.362 0.056
F 4c 0.711 0.190 0.142
F 4c 0.277 0.342 0.211
F 4c 0.297 0.367 0.559
F 4c 0.695 0.219 0.632
F 4c 0.296 0.357 0.697
Na has 6 F at 2.23–2.35 Å; Li has 6 F at 1.95–2.14 Å; Ti has 6 F at 1.85–1.88 Å; Si has 6 F at 1.67–1.70 Å.
Volume 11.46 Å³/atom. Energy +0.8 meV/atom.
By those neighbours, the Na polyhedra share corners with one another and form sheets; the Li polyhedra share corners with one another and form sheets; no two Ti share an anion; no two Si share an anion. All the bonds between cations and anions together form a three-dimensional network.

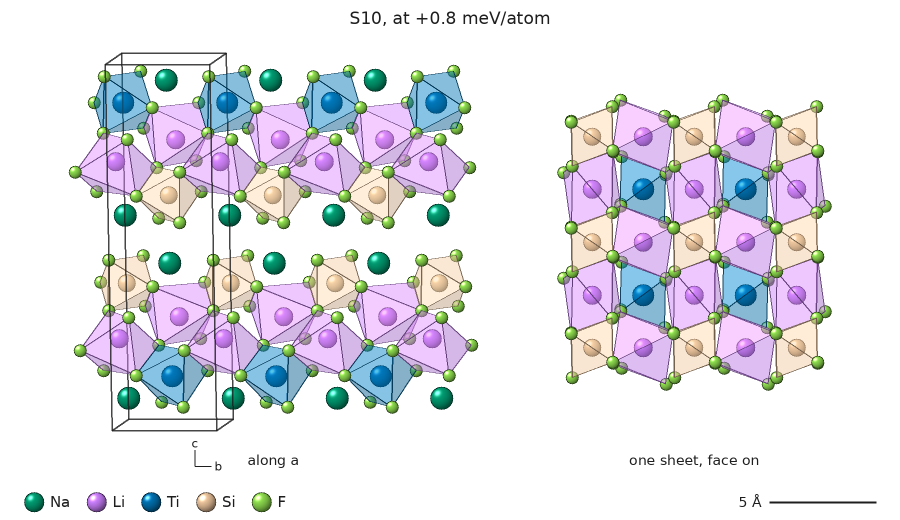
S10, at +0.8 meV/atom, seen along a (left) and as one sheet, face on (right), with its conventional cell outlined. Polyhedra are drawn round Li, Ti and Si, and the bonds of Na are left out.

S11, with 36 atoms in the cell that was calculated:
P21; a 4.847, b 8.573, c 9.923, α 90.0, β 91.1, γ 90.0
Na 2a 0.506 0.566 0.395
Na 2a 0.006 0.445 0.092
Li 2a 0.499 0.107 0.145
Li 2a 0.002 0.885 0.334
Ti 2a 0.012 0.238 0.374
Si 2a 0.504 0.262 0.880
F 2a 0.314 0.615 0.186
F 2a 0.812 0.401 0.301
F 2a 0.230 0.595 0.708
F 2a 0.722 0.393 0.810
F 2a 0.185 0.736 0.466
F 2a 0.702 0.258 0.022
F 2a 0.768 0.747 0.778
F 2a 0.700 0.760 0.260
F 2a 0.673 0.915 0.063
F 2a 0.204 0.060 0.429
F 2a 0.291 0.137 0.956
F 2a 0.252 0.367 0.467
Na has 6 F at 2.22–2.38 Å; Li has 5 or 6 F at 1.94–2.18 Å; Ti has 6 F at 1.84–1.88 Å; Si has 6 F at 1.67–1.70 Å.
Volume 11.45 Å³/atom. Energy +1.1 meV/atom.
By those neighbours, the Na polyhedra share corners with one another and form chains; the Li polyhedra share corners with one another and form chains; no two Ti share an anion; no two Si share an anion. All the bonds between cations and anions together form a three-dimensional network.

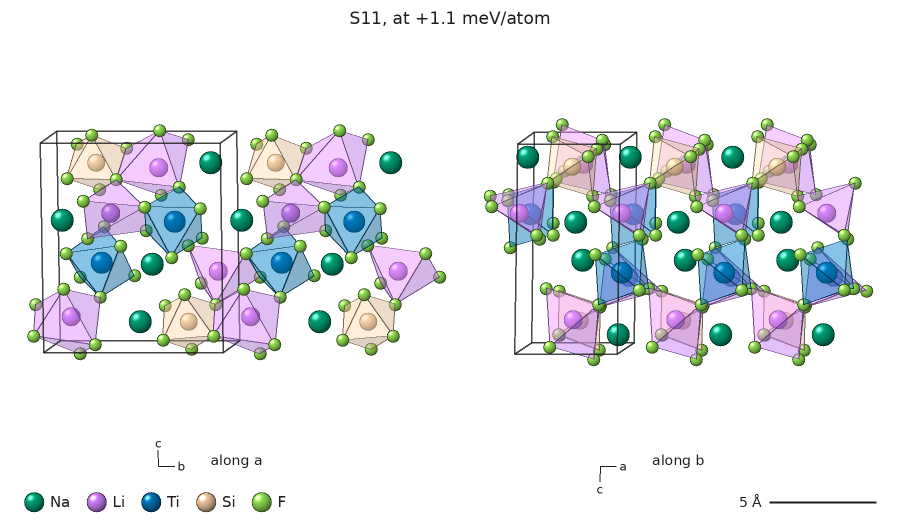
S11, at +1.1 meV/atom, seen along a (left) and along b (right), with its conventional cell outlined. Polyhedra are drawn round Li, Ti and Si, and the bonds of Na are left out.

S12, with 54 atoms in the cell that was calculated:
P1; a 6.885, b 8.639, c 10.855, α 90.0, β 106.6, γ 90.0
Na 0.824 0.364 0.157
Na 0.664 0.129 0.829
Na 0.499 0.367 0.496
Na 0.326 0.135 0.159
Na 0.169 0.352 0.837
Na 0.004 0.124 0.504
Li 0.995 0.693 0.991
Li 0.492 0.782 0.993
Li 0.658 0.690 0.326
Li 0.170 0.780 0.328
Li 0.339 0.697 0.673
Li 0.831 0.787 0.669
Ti 0.830 0.980 0.164
Ti 0.498 0.982 0.496
Ti 0.999 0.501 0.501
Si 0.666 0.505 0.830
Si 0.326 0.506 0.159
Si 0.165 0.975 0.831
F 0.797 0.829 0.034
F 0.511 0.366 0.855
F 0.184 0.113 0.943
F 0.490 0.645 0.140
F 0.189 0.834 0.943
F 0.205 0.516 0.002
F 0.481 0.367 0.134
F 0.553 0.964 0.132
F 0.503 0.644 0.851
F 0.418 0.968 0.860
F 0.789 0.514 0.988
F 0.810 0.136 0.044
F 0.468 0.827 0.370
F 0.168 0.368 0.181
F 0.852 0.135 0.284
F 0.185 0.650 0.479
F 0.862 0.825 0.290
F 0.862 0.515 0.328
F 0.167 0.346 0.474
F 0.221 0.963 0.463
F 0.164 0.645 0.181
F 0.108 0.963 0.195
F 0.448 0.511 0.317
F 0.478 0.135 0.376
F 0.140 0.837 0.716
F 0.834 0.345 0.529
F 0.516 0.138 0.615
F 0.829 0.644 0.809
F 0.531 0.833 0.629
F 0.544 0.512 0.673
F 0.824 0.366 0.808
F 0.912 0.969 0.802
F 0.813 0.650 0.521
F 0.775 0.964 0.531
F 0.135 0.519 0.674
F 0.147 0.116 0.721
Na has 6 F at 2.18–2.39 Å; Li has 6 F at 1.92–2.13 Å; Ti has 6 F at 1.84–1.89 Å; Si has 6 F at 1.68–1.71 Å.
Volume 11.46 Å³/atom. Energy +1.1 meV/atom.
By those neighbours, the Na polyhedra share corners with one another and form sheets; the Li polyhedra share corners with one another and form sheets; no two Ti share an anion; no two Si share an anion. All the bonds between cations and anions together form a three-dimensional network.

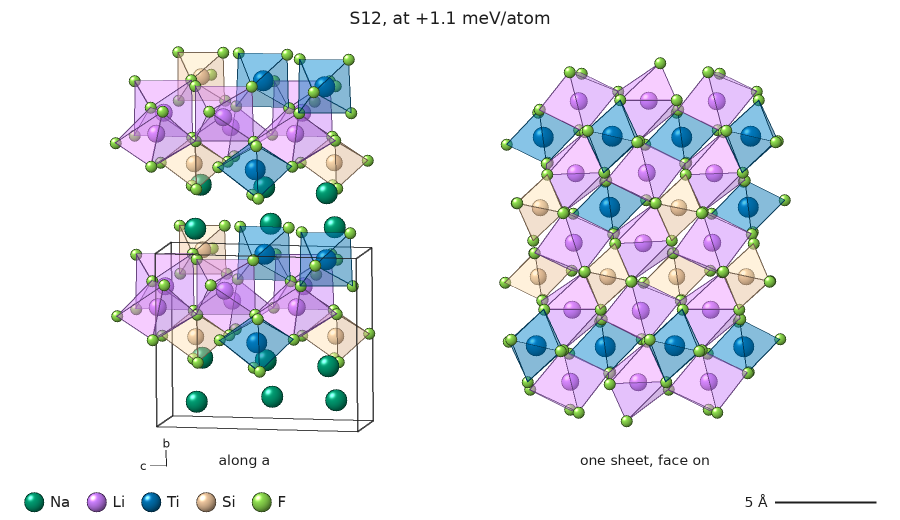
S12, at +1.1 meV/atom, seen along a (left) and as one sheet, face on (right), with its conventional cell outlined. Polyhedra are drawn round Li, Ti and Si, and the bonds of Na are left out.

S13, with 36 atoms in the cell that was calculated:
P21; a 8.576, b 4.848, c 9.916, α 90.0, β 90.3, γ 90.0
Na 2a 0.052 0.498 0.645
Na 2a 0.434 0.009 0.159
Li 2a 0.114 0.501 0.103
Li 2a 0.609 0.503 0.410
Ti 2a 0.240 0.002 0.872
Si 2a 0.264 0.497 0.376
F 2a 0.905 0.261 0.051
F 2a 0.580 0.820 0.679
F 2a 0.372 0.234 0.780
F 2a 0.886 0.177 0.561
F 2a 0.858 0.781 0.705
F 2a 0.065 0.195 0.813
F 2a 0.736 0.191 0.765
F 2a 0.757 0.296 0.286
F 2a 0.741 0.794 0.485
F 2a 0.753 0.727 0.975
F 2a 0.608 0.215 0.549
F 2a 0.400 0.801 0.949
Na has 6 F at 2.21–2.41 Å; Li has 6 F at 1.92–2.20 Å; Ti has 6 F at 1.84–1.87 Å; Si has 6 F at 1.67–1.70 Å.
Volume 11.45 Å³/atom. Energy +1.4 meV/atom.
By those neighbours, the Na polyhedra share corners with one another and form chains; the Li polyhedra share corners with one another and form chains; no two Ti share an anion; no two Si share an anion. All the bonds between cations and anions together form a three-dimensional network.

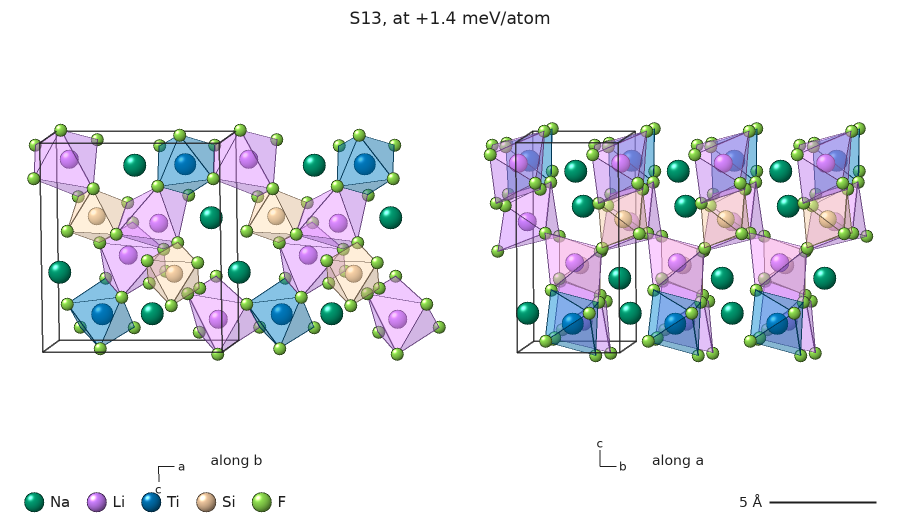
S13, at +1.4 meV/atom, seen along b (left) and along a (right), with its conventional cell outlined. Polyhedra are drawn round Li, Ti and Si, and the bonds of Na are left out.

S14, with 36 atoms in the cell that was calculated:
P2/c; a 4.994, b 8.667, c 10.801, α 90.0, β 117.5, γ 90.0
Na 4g 0.751 0.241 0.502
Li 2f 0.500 0.409 0.750
Li 2e 0.000 0.076 0.250
Ti 2e 0.000 0.416 0.250
Si 2f 0.500 0.082 0.750
F 4g 0.978 0.257 0.360
F 4g 0.416 0.427 0.359
F 4g 0.942 0.565 0.359
F 4g 0.534 0.223 0.650
F 4g 0.877 0.923 0.351
F 4g 0.453 0.053 0.350
Na has 6 F at 2.29–2.32 Å; Li has 6 F at 1.98–2.01 Å; Ti has 6 F at 1.86 Å; Si has 6 F at 1.69 Å.
Volume 11.52 Å³/atom. Energy +1.5 meV/atom.
By those neighbours, no two Na share an anion; no two Li share an anion; no two Ti share an anion; no two Si share an anion. All the bonds between cations and anions together form a three-dimensional network.

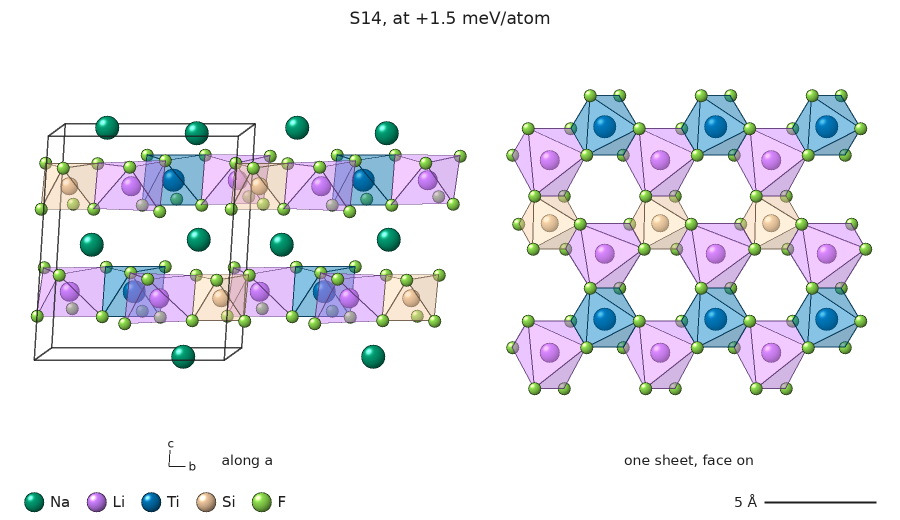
S14, at +1.5 meV/atom, seen along a (left) and as one sheet, face on (right), with its conventional cell outlined. Polyhedra are drawn round Li, Ti and Si, and the bonds of Na are left out.

S15, with 36 atoms in the cell that was calculated:
P21; a 4.849, b 9.885, c 8.600, α 90.0, β 90.6, γ 90.0
Na 2a 0.753 0.876 0.203
Na 2a 0.259 0.570 0.321
Li 2a 0.247 0.125 0.366
Li 2a 0.758 0.319 0.145
Ti 2a 0.250 0.096 0.008
Si 2a 0.747 0.348 0.486
F 2a 0.448 0.169 0.847
F 2a 0.966 0.273 0.360
F 2a 0.057 0.990 0.512
F 2a 0.545 0.437 0.993
F 2a 0.428 0.906 0.670
F 2a 0.974 0.749 0.001
F 2a 0.468 0.930 0.395
F 2a 0.943 0.542 0.816
F 2a 0.507 0.672 0.846
F 2a 0.074 0.783 0.365
F 2a 0.985 0.504 0.125
F 2a 0.543 0.209 0.488
Na has 6 F at 2.21–2.40 Å; Li has 6 F at 1.94–2.24 Å; Ti has 6 F at 1.84–1.87 Å; Si has 6 F at 1.67–1.70 Å.
Volume 11.45 Å³/atom. Energy +1.5 meV/atom.
By those neighbours, the Na polyhedra share corners with one another and form chains; the Li polyhedra share corners with one another and form chains; no two Ti share an anion; no two Si share an anion. All the bonds between cations and anions together form a three-dimensional network.

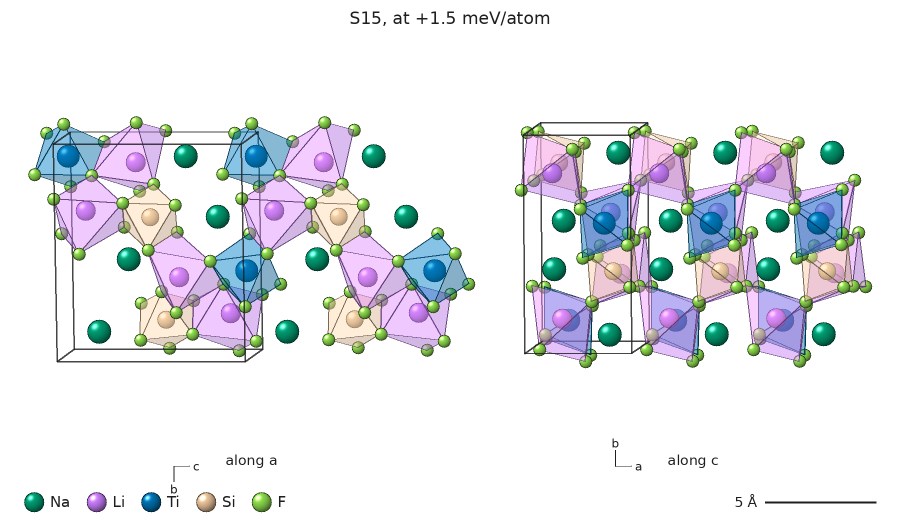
S15, at +1.5 meV/atom, seen along a (left) and along c (right), with its conventional cell outlined. Polyhedra are drawn round Li, Ti and Si, and the bonds of Na are left out.

S16, with 36 atoms in the cell that was calculated:
C2; a 9.616, b 17.278, c 6.910, α 90.0, β 134.0, γ 90.0
Na 2b 0.000 0.695 0.500
Na 2a 0.500 0.804 0.000
Na 2b 0.500 0.689 0.500
Na 2a 0.000 0.812 0.000
Li 4c 0.243 0.978 0.992
Li 4c 0.260 0.522 0.513
Ti 2b 0.500 0.879 0.500
Ti 2a 0.000 0.618 0.000
Si 2b 0.000 0.883 0.500
Si 2a 0.500 0.619 0.000
F 4c 0.167 0.814 0.632
F 4c 0.321 0.801 0.361
F 4c 0.304 0.954 0.335
F 4c 0.172 0.953 0.640
F 4c 0.740 0.609 0.691
F 4c 0.737 0.616 0.280
F 4c 0.532 0.549 0.859
F 4c 0.450 0.887 0.191
F 4c 0.968 0.543 0.163
F 4c 0.536 0.688 0.868
F 4c 0.960 0.696 0.139
F 4c 0.044 0.887 0.782
Na has 6 F at 2.19–2.37 Å; Li has 6 F at 1.94–2.15 Å; Ti has 6 F at 1.84–1.88 Å; Si has 6 F at 1.67–1.70 Å.
Volume 11.47 Å³/atom. Energy +1.6 meV/atom.
By those neighbours, the Na polyhedra share corners with one another and form sheets; the Li polyhedra share corners with one another and form sheets; no two Ti share an anion; no two Si share an anion. All the bonds between cations and anions together form a three-dimensional network.

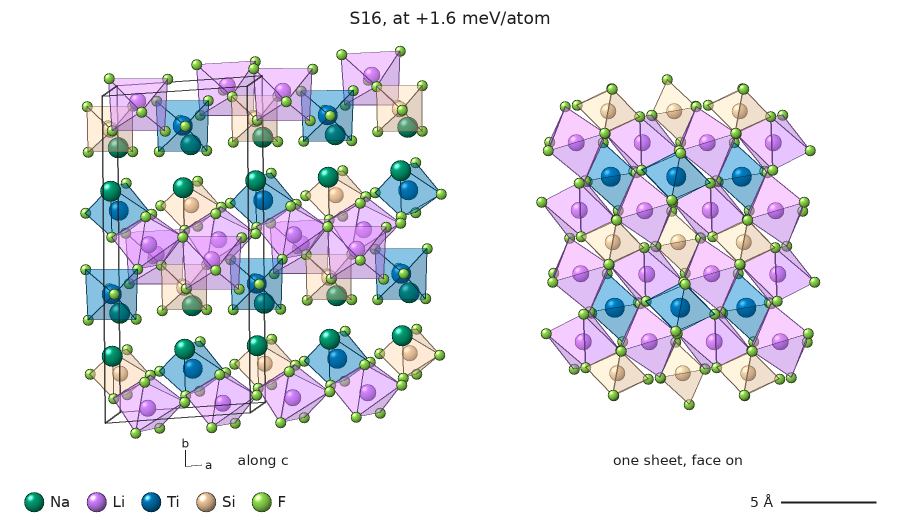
S16, at +1.6 meV/atom, seen along c (left) and as one sheet, face on (right), with its conventional cell outlined. Polyhedra are drawn round Li, Ti and Si, and the bonds of Na are left out.

S17, with 36 atoms in the cell that was calculated:
P2; a 6.909, b 8.637, c 6.919, α 90.0, β 92.0, γ 90.0
Na 1b 0.000 0.889 0.500
Na 1a 0.000 0.127 0.000
Na 1c 0.500 0.883 0.000
Na 1d 0.500 0.109 0.500
Li 2e 0.753 0.546 0.257
Li 2e 0.752 0.457 0.737
Ti 1a 0.000 0.742 0.000
Ti 1c 0.500 0.263 0.000
Si 1b 0.000 0.264 0.500
Si 1d 0.500 0.735 0.500
F 2e 0.305 0.413 0.969
F 2e 0.033 0.592 0.196
F 2e 0.259 0.724 0.948
F 2e 0.045 0.272 0.264
F 2e 0.679 0.107 0.040
F 2e 0.958 0.898 0.821
F 2e 0.828 0.404 0.467
F 2e 0.531 0.596 0.672
F 2e 0.738 0.729 0.458
F 2e 0.548 0.279 0.739
F 2e 0.168 0.126 0.537
F 2e 0.465 0.874 0.332
Na has 6 F at 2.18–2.36 Å; Li has 6 F at 1.93–2.12 Å; Ti has 6 F at 1.84–1.89 Å; Si has 6 F at 1.68–1.71 Å.
Volume 11.46 Å³/atom. Energy +1.7 meV/atom.

S18, with 36 atoms in the cell that was calculated:
P21; a 4.811, b 8.647, c 9.982, α 90.0, β 90.0, γ 90.0
Na 2a 0.501 0.832 0.133
Na 2a 0.499 0.825 0.618
Li 2a 0.996 0.657 0.868
Li 2a 0.004 0.666 0.381
Ti 2a 0.995 0.995 0.873
Si 2a 0.005 0.995 0.378
F 2a 0.778 0.835 0.941
F 2a 0.773 0.010 0.721
F 2a 0.794 0.630 0.695
F 2a 0.210 0.837 0.801
F 2a 0.191 0.496 0.763
F 2a 0.219 0.642 0.039
F 2a 0.792 0.353 0.685
F 2a 0.784 0.503 0.974
F 2a 0.212 0.143 0.788
F 2a 0.805 0.854 0.444
F 2a 0.198 0.632 0.553
F 2a 0.799 0.502 0.483
Na has 6 F at 2.28–2.33 Å; Li has 6 F at 1.97–2.02 Å; Ti has 6 F at 1.86 Å; Si has 6 F at 1.68–1.69 Å.
Volume 11.54 Å³/atom. Energy +1.8 meV/atom.

S19, with 54 atoms in the cell that was calculated:
C2; a 14.991, b 8.661, c 10.813, α 90.0, β 117.5, γ 90.0
Na 4c 0.420 0.582 0.253
Na 4c 0.587 0.083 0.252
Na 4c 0.254 0.580 0.747
Li 4c 0.671 0.420 0.500
Li 4c 0.338 0.253 0.001
Li 2a 0.000 0.240 0.000
Li 2b 0.500 0.906 0.500
Ti 4c 0.833 0.415 0.999
Ti 2b 0.000 0.748 0.500
Si 4c 0.666 0.749 0.499
Si 2a 0.000 0.915 0.000
F 4c 0.267 0.908 0.108
F 4c 0.425 0.766 0.108
F 4c 0.417 0.072 0.108
F 4c 0.753 0.575 0.889
F 4c 0.898 0.400 0.889
F 4c 0.739 0.269 0.890
F 4c 0.725 0.756 0.399
F 4c 0.583 0.884 0.398
F 4c 0.591 0.606 0.398
F 4c 0.745 0.609 0.598
F 4c 0.607 0.750 0.598
F 4c 0.747 0.886 0.599
F 4c 0.941 0.912 0.100
F 4c 0.582 0.279 0.100
F 4c 0.577 0.556 0.100
F 4c 0.065 0.762 0.390
F 4c 0.906 0.895 0.391
F 4c 0.918 0.589 0.391
Na has 6 F at 2.26–2.36 Å; Li has 6 F at 1.97–2.01 Å; Ti has 6 F at 1.85–1.86 Å; Si has 6 F at 1.68–1.69 Å.
Volume 11.53 Å³/atom. Energy +2.0 meV/atom.

S20, with 18 atoms in the cell that was calculated:
P2; a 4.811, b 8.654, c 4.988, α 90.0, β 90.0, γ 90.0
Na 1b 0.000 0.009 0.500
Na 1a 0.000 0.491 0.000
Li 1d 0.500 0.658 0.500
Li 1c 0.500 0.174 0.000
Ti 1c 0.500 0.834 0.000
Si 1d 0.500 0.333 0.500
F 2e 0.715 0.823 0.309
F 2e 0.281 0.685 0.166
F 2e 0.720 0.994 0.868
F 2e 0.702 0.328 0.776
F 2e 0.302 0.197 0.649
F 2e 0.698 0.473 0.365
Na has 6 F at 2.28–2.34 Å; Li has 6 F at 1.98–2.00 Å; Ti has 6 F at 1.86 Å; Si has 6 F at 1.69 Å.
Volume 11.54 Å³/atom. Energy +2.0 meV/atom.

S21, with 54 atoms in the cell that was calculated:
P1; a 4.989, b 10.841, c 12.936, α 113.1, β 90.0, γ 103.3
Na 0.193 0.504 0.754
Na 0.027 0.166 0.911
Na 0.525 0.170 0.423
Na 0.857 0.825 0.075
Na 0.362 0.844 0.591
Na 0.691 0.499 0.245
Li 0.552 0.226 0.722
Li 0.891 0.898 0.396
Li 0.383 0.884 0.883
Li 0.723 0.566 0.562
Li 0.217 0.548 0.050
Li 0.055 0.222 0.223
Ti 0.499 0.108 0.108
Ti 0.332 0.778 0.277
Ti 0.164 0.449 0.447
Si 0.665 0.443 0.942
Si 0.997 0.117 0.614
Si 0.831 0.780 0.778
F 0.781 0.416 0.815
F 0.422 0.514 0.913
F 0.416 0.621 0.509
F 0.531 0.466 0.066
F 0.451 0.283 0.881
F 0.910 0.378 0.977
F 0.613 0.077 0.965
F 0.230 0.188 0.080
F 0.753 0.280 0.171
F 0.180 0.807 0.414
F 0.111 0.598 0.208
F 0.609 0.715 0.322
F 0.119 0.088 0.487
F 0.756 0.187 0.583
F 0.223 0.274 0.672
F 0.860 0.140 0.737
F 0.276 0.929 0.039
F 0.774 0.042 0.150
F 0.448 0.743 0.134
F 0.063 0.857 0.248
F 0.585 0.951 0.340
F 0.009 0.475 0.582
F 0.939 0.270 0.378
F 0.439 0.386 0.493
F 0.952 0.754 0.652
F 0.059 0.937 0.836
F 0.695 0.804 0.902
F 0.591 0.851 0.748
F 0.616 0.621 0.717
F 0.075 0.715 0.814
F 0.289 0.413 0.305
F 0.897 0.528 0.417
F 0.892 0.599 0.000
F 0.347 0.136 0.245
F 0.785 0.956 0.553
F 0.243 0.054 0.652
Na has 6 F at 2.27–2.35 Å; Li has 6 F at 1.97–2.02 Å; Ti has 6 F at 1.86 Å; Si has 6 F at 1.68–1.69 Å.
Volume 11.54 Å³/atom. Energy +2.1 meV/atom.

S29, with 36 atoms in the cell that was calculated:
P3; a 5.000, b 5.000, c 19.166, α 90.0, β 90.0, γ 120.0
Na 1b 0.333 0.667 0.378
Na 1b 0.333 0.667 0.121
Na 1b 0.333 0.667 0.863
Na 1b 0.333 0.667 0.621
Li 1c 0.667 0.333 0.248
Li 1c 0.667 0.333 0.499
Li 1a 0.000 0.000 0.742
Li 1c 0.667 0.333 0.992
Ti 1a 0.000 0.000 0.249
Ti 1a 0.000 0.000 0.992
Si 1a 0.000 0.000 0.499
Si 1c 0.667 0.333 0.742
F 3d 0.981 0.296 0.194
F 3d 0.729 0.716 0.449
F 3d 0.981 0.684 0.304
F 3d 0.980 0.684 0.047
F 3d 0.939 0.324 0.692
F 3d 0.982 0.298 0.937
F 3d 0.937 0.617 0.792
F 3d 0.282 0.273 0.549
Na has 6 F at 2.29–2.31 Å; Li has 6 F at 1.97–2.03 Å; Ti has 6 F at 1.86 Å; Si has 6 F at 1.68–1.69 Å.
Volume 11.53 Å³/atom. Energy +2.4 meV/atom.
By those neighbours, no two Na share an anion; no two Li share an anion; no two Ti share an anion; no two Si share an anion. All the bonds between cations and anions together form a three-dimensional network.

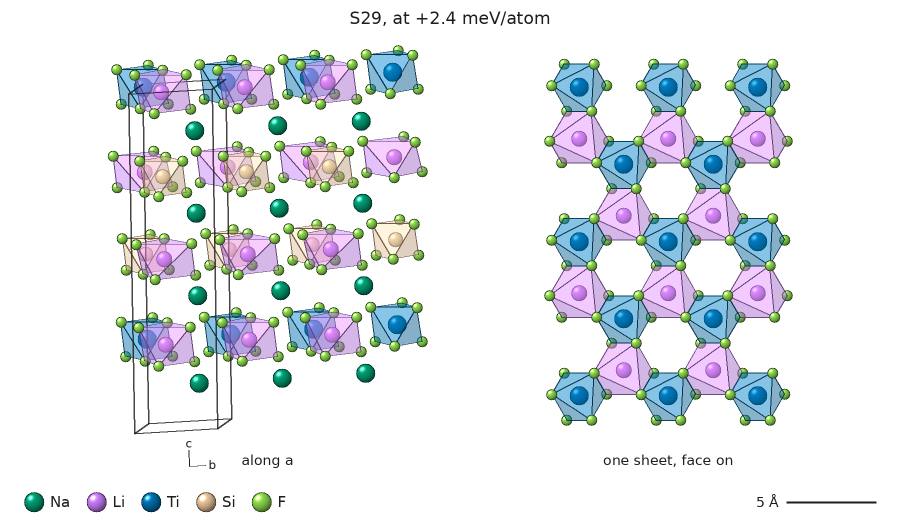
S29, at +2.4 meV/atom, seen along a (left) and as one sheet, face on (right), with its conventional cell outlined. Polyhedra are drawn round Li, Ti and Si, and the bonds of Na are left out.

S34, with 36 atoms in the cell that was calculated:
P31c; a 4.998, b 4.998, c 19.195, α 90.0, β 90.0, γ 120.0
Na 2a 0.000 0.000 0.246
Na 2a 0.000 0.000 0.505
Li 2b 0.333 0.667 0.374
Li 2b 0.333 0.667 0.625
Ti 2b 0.667 0.333 0.376
Si 2b 0.333 0.667 0.126
F 6c 0.981 0.351 0.321
F 6c 0.345 0.395 0.175
F 6c 0.983 0.631 0.430
F 6c 0.656 0.605 0.576
Na has 6 F at 2.30–2.31 Å; Li has 6 F at 1.97–2.03 Å; Ti has 6 F at 1.86 Å; Si has 6 F at 1.69 Å.
Volume 11.53 Å³/atom. Energy +2.7 meV/atom.
By those neighbours, no two Na share an anion; no two Li share an anion; no two Ti share an anion; no two Si share an anion. All the bonds between cations and anions together form a three-dimensional network.

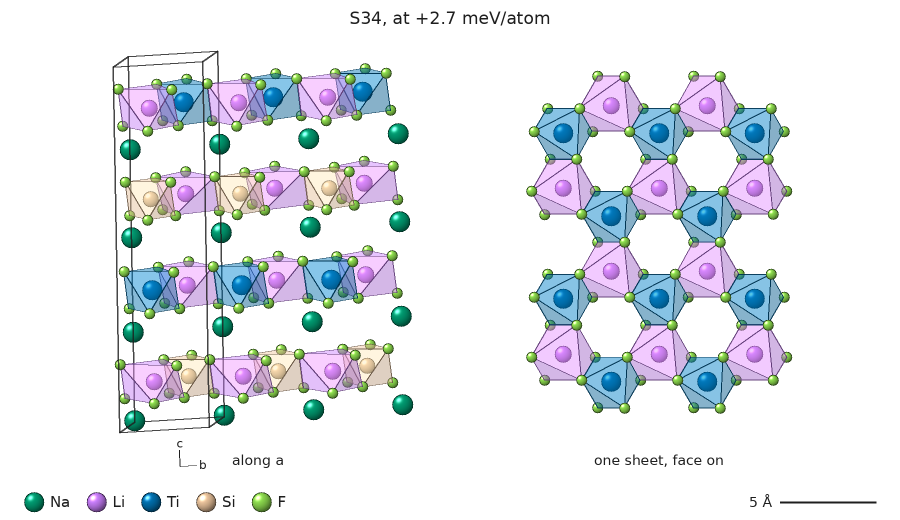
S34, at +2.7 meV/atom, seen along a (left) and as one sheet, face on (right), with its conventional cell outlined. Polyhedra are drawn round Li, Ti and Si, and the bonds of Na are left out.

S45, with 54 atoms in the cell that was calculated:
P1; a 8.545, b 9.758, c 9.839, α 119.7, β 115.7, γ 90.0
Na 0.624 0.996 0.002
Na 0.996 0.803 0.618
Na 0.381 0.682 0.374
Na 0.621 0.501 0.000
Na 0.998 0.309 0.615
Na 0.383 0.190 0.378
Li 0.304 0.748 0.997
Li 0.696 0.597 0.694
Li 0.002 0.401 0.302
Li 0.303 0.252 0.006
Li 0.706 0.096 0.695
Li 0.992 0.894 0.293
Ti 0.000 0.999 0.999
Ti 0.334 0.085 0.665
Ti 0.001 0.499 0.997
Si 0.668 0.410 0.332
Si 0.334 0.586 0.664
Si 0.666 0.910 0.330
F 0.237 0.729 0.755
F 0.243 0.590 0.477
F 0.521 0.733 0.761
F 0.479 0.269 0.242
F 0.763 0.406 0.520
F 0.758 0.262 0.236
F 0.595 0.565 0.442
F 0.560 0.416 0.146
F 0.855 0.544 0.407
F 0.107 0.559 0.898
F 0.101 0.212 0.204
F 0.796 0.557 0.892
F 0.206 0.439 0.100
F 0.893 0.786 0.793
F 0.901 0.443 0.104
F 0.444 0.450 0.588
F 0.411 0.581 0.850
F 0.149 0.432 0.555
F 0.237 0.249 0.775
F 0.223 0.089 0.457
F 0.541 0.241 0.761
F 0.480 0.765 0.240
F 0.765 0.906 0.518
F 0.757 0.765 0.232
F 0.589 0.062 0.441
F 0.554 0.916 0.145
F 0.850 0.048 0.406
F 0.101 0.059 0.896
F 0.102 0.712 0.201
F 0.795 0.058 0.896
F 0.206 0.938 0.096
F 0.897 0.286 0.792
F 0.898 0.939 0.102
F 0.463 0.940 0.591
F 0.407 0.079 0.868
F 0.129 0.913 0.535
Na has 6 F at 2.18–2.37 Å; Li has 6 F at 1.97–2.14 Å; Ti has 6 F at 1.85–1.87 Å; Si has 6 F at 1.68–1.69 Å.
Volume 11.43 Å³/atom. Energy +3.3 meV/atom.
By those neighbours, no two Na share an anion; no two Li share an anion; no two Ti share an anion; no two Si share an anion. All the bonds between cations and anions together form a three-dimensional network.

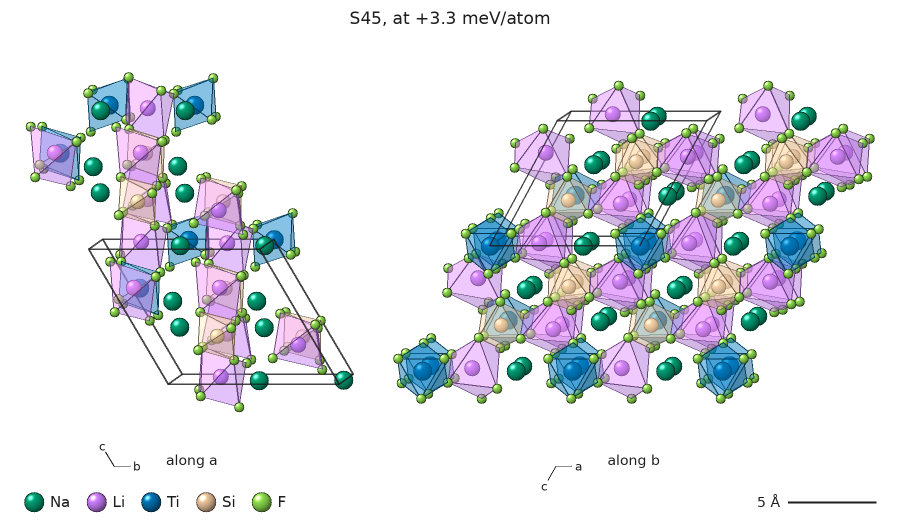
S45, at +3.3 meV/atom, seen along a (left) and along b (right), with its conventional cell outlined. Polyhedra are drawn round Li, Ti and Si, and the bonds of Na are left out.

S167, with 54 atoms in the cell that was calculated:
P1; a 8.568, b 9.740, c 9.837, α 119.5, β 115.5, γ 90.2
Na 0.380 0.003 0.000
Na 0.603 0.814 0.630
Na 0.019 0.674 0.378
Na 0.263 0.870 0.268
Na 0.635 0.318 0.621
Na 0.977 0.198 0.372
Li 0.709 0.275 0.017
Li 0.991 0.099 0.700
Li 0.386 0.508 0.003
Li 0.695 0.740 0.981
Li 0.997 0.602 0.708
Li 0.297 0.402 0.293
Ti 0.668 0.901 0.324
Ti 0.334 0.101 0.681
Ti 0.991 0.008 0.998
Si 0.660 0.428 0.336
Si 0.330 0.576 0.668
Si 0.010 0.488 0.993
F 0.546 0.056 0.798
F 0.247 0.881 0.493
F 0.227 0.048 0.785
F 0.765 0.953 0.212
F 0.768 0.115 0.527
F 0.465 0.960 0.219
F 0.875 0.864 0.452
F 0.590 0.688 0.120
F 0.542 0.835 0.402
F 0.811 0.368 0.917
F 0.082 0.010 0.207
F 0.072 0.323 0.888
F 0.952 0.658 0.103
F 0.887 0.006 0.788
F 0.209 0.606 0.068
F 0.125 0.154 0.588
F 0.453 0.316 0.882
F 0.414 0.136 0.552
F 0.526 0.529 0.746
F 0.229 0.385 0.484
F 0.263 0.528 0.781
F 0.774 0.479 0.256
F 0.742 0.619 0.521
F 0.478 0.474 0.226
F 0.839 0.385 0.458
F 0.593 0.236 0.156
F 0.538 0.368 0.404
F 0.788 0.843 0.896
F 0.102 0.482 0.180
F 0.096 0.842 0.907
F 0.890 0.173 0.097
F 0.917 0.501 0.811
F 0.199 0.165 0.100
F 0.138 0.634 0.603
F 0.440 0.769 0.848
F 0.382 0.620 0.544
Na has 6 F at 2.16–2.43 Å; Li has 5 or 6 F at 1.89–2.31 Å (uncounted ones from 2.36); Ti has 6 F at 1.84–1.88 Å; Si has 6 F at 1.66–1.70 Å.
Volume 11.48 Å³/atom. Energy +7.1 meV/atom.
By those neighbours, the Na polyhedra share corners with one another and form isolated groups; the Li polyhedra share corners with one another and form isolated groups; no two Ti share an anion; no two Si share an anion. All the bonds between cations and anions together form a three-dimensional network.

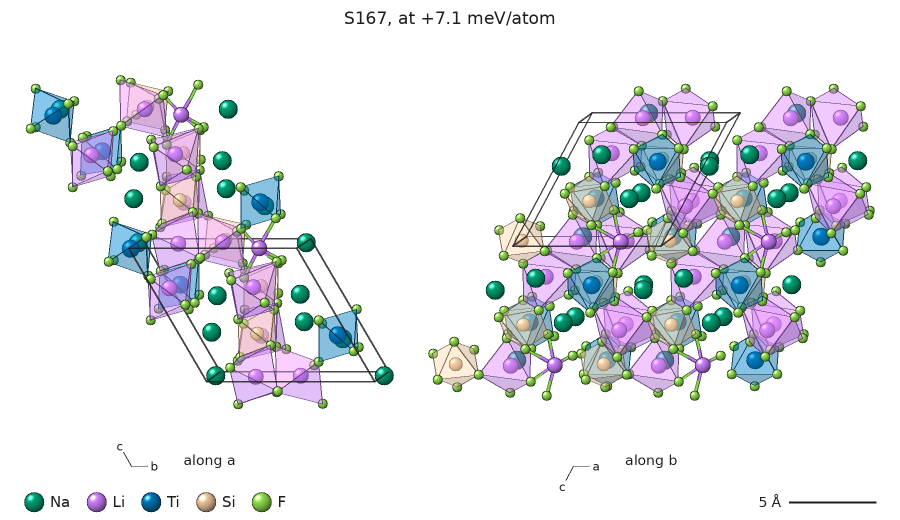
S167, at +7.1 meV/atom, seen along a (left) and along b (right), with its conventional cell outlined. Polyhedra are drawn round Li, Ti and Si where four to nine neighbours enclose it, and the bonds of Na are left out.

The lowest state's formation energy from the elements is -3.380 eV per atom. It lies at +1.3 meV/atom against the lowest mixture of the competing phases that were tried.
